# Thermoelectric transport: TaVCu18As3PO24, polymorph S51

The bands are VASP's, in r²SCAN, with a Hubbard U where the polymorph has one.

The nominal charges in TaVCu18As3PO24 are Ta +5, V +5, Cu +1, As +5, P +5 and O -2.

## Thermoelectric transport in TaVCu18As3PO24 (S51)

The values are those of state S39, which stands for the polymorph. The bands, and any rates of scattering, are those of the calculation of the carriers.

### From the bands alone

The Seebeck coefficient S is the mean entropy that a carrier takes with it, over its charge. It depends on how the time between collisions changes with energy, and not on its size, so with few carriers, all of one kind, the bands nearly settle it. Rigid bands are filled to each doping. Two simple models show how much it hangs on the scattering: one time for all carriers, and a rate in proportion to the density of states, as sound waves give. σ/τ is the conductivity for each second of that one time. A mean S is tr(σS)/tr σ, in which each direction counts by its conductivity, so off-diagonal terms can put it outside the three entries shown. The second model's rate can turn the sign of S, which is that model's doing and no prediction. Where heat excites about as many carriers as the doping gives, electrons and holes cancel in S, which then hangs on the gap and on the ratio of their times.

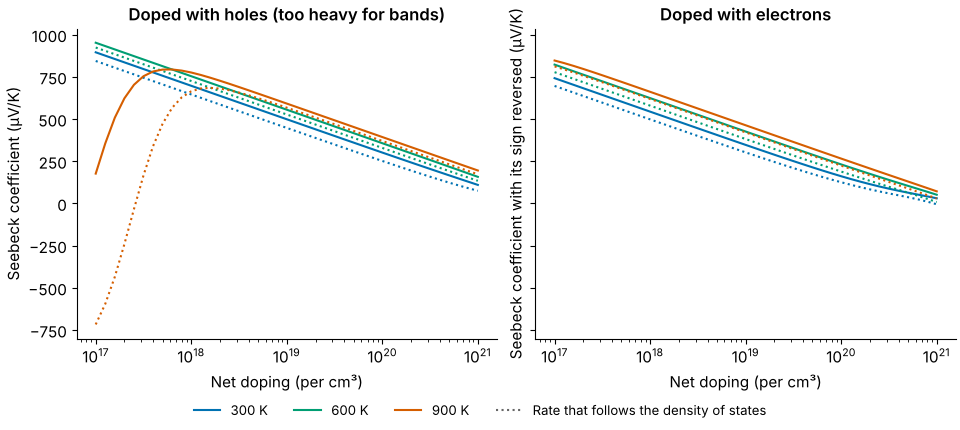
The Seebeck coefficient of TaVCu18As3PO24 (S51) from its bands alone, for grains side by side. Solid lines give every carrier the same time between collisions, and dotted ones a rate of scattering in proportion to the density of states. Where the carriers are too heavy for bands, the values are only formal.

With holes, which are too heavy for band transport, so that these are formal values, BoltzTraP2's sums give the following, with S in μV/K:

| T (K) | Net doping per cm³ | Fermi level into the band (eV) | S xx | S yy | S zz | Mean S | Mean S in the second model | σ/τ (S/(m s)) |
| --- | --- | --- | --- | --- | --- | --- | --- | --- |
| 300 | 10¹⁷ | −0.219 | +933 | +904 | +888 | +895 | +844 | 4.11×10¹⁴ |
| 300 | 3×10¹⁷ | −0.190 | +839 | +809 | +793 | +801 | +749 | 1.23×10¹⁵ |
| 300 | 10¹⁸ | −0.159 | +735 | +705 | +689 | +697 | +645 | 4.10×10¹⁵ |
| 300 | 3×10¹⁸ | −0.131 | +640 | +611 | +595 | +602 | +551 | 1.23×10¹⁶ |
| 300 | 10¹⁹ | −0.100 | +537 | +507 | +491 | +499 | +447 | 4.09×10¹⁶ |
| 300 | 3×10¹⁹ | −0.071 | +442 | +412 | +396 | +404 | +353 | 1.22×10¹⁷ |
| 300 | 10²⁰ | −0.039 | +339 | +309 | +293 | +301 | +251 | 3.97×10¹⁷ |
| 300 | 3×10²⁰ | −0.007 | +247 | +216 | +200 | +209 | +162 | 1.11×10¹⁸ |
| 300 | 10²¹ | +0.035 | +147 | +114 | +97 | +110 | +75 | 3.01×10¹⁸ |
| 600 | 10¹⁷ | −0.495 | +978 | +960 | +938 | +952 | +923 | 2.20×10¹⁴ |
| 600 | 3×10¹⁷ | −0.438 | +883 | +865 | +844 | +857 | +829 | 6.59×10¹⁴ |
| 600 | 10¹⁸ | −0.376 | +780 | +761 | +740 | +754 | +725 | 2.20×10¹⁵ |
| 600 | 3×10¹⁸ | −0.319 | +685 | +667 | +645 | +659 | +630 | 6.58×10¹⁵ |
| 600 | 10¹⁹ | −0.257 | +581 | +563 | +541 | +555 | +527 | 2.19×10¹⁶ |
| 600 | 3×10¹⁹ | −0.200 | +486 | +468 | +447 | +460 | +432 | 6.55×10¹⁶ |
| 600 | 10²⁰ | −0.136 | +383 | +364 | +343 | +357 | +329 | 2.15×10¹⁷ |
| 600 | 3×10²⁰ | −0.077 | +287 | +270 | +247 | +262 | +235 | 6.20×10¹⁷ |
| 600 | 10²¹ | −0.007 | +181 | +165 | +141 | +157 | +134 | 1.80×10¹⁸ |
| 900 | 10¹⁷ | −0.784 | +271 | +258 | +92 | +177 | −717 | 2.44×10¹⁴ |
| 900 | 3×10¹⁷ | −0.702 | +782 | +772 | +706 | +744 | +122 | 4.63×10¹⁴ |
| 900 | 10¹⁸ | −0.609 | +795 | +788 | +757 | +776 | +664 | 1.43×10¹⁵ |
| 900 | 3×10¹⁸ | −0.524 | +712 | +704 | +678 | +694 | +660 | 4.27×10¹⁵ |
| 900 | 10¹⁹ | −0.431 | +609 | +602 | +576 | +592 | +567 | 1.42×10¹⁶ |
| 900 | 3×10¹⁹ | −0.345 | +515 | +507 | +481 | +497 | +474 | 4.25×10¹⁶ |
| 900 | 10²⁰ | −0.251 | +411 | +404 | +377 | +393 | +370 | 1.40×10¹⁷ |
| 900 | 3×10²⁰ | −0.164 | +316 | +309 | +282 | +299 | +276 | 4.09×10¹⁷ |
| 900 | 10²¹ | −0.063 | +211 | +207 | +177 | +195 | +173 | 1.24×10¹⁸ |

With four different tenths of the k-points left out of the fit, the mean S at 300 K and 10¹⁹ holes per cm³ is +498.5, +497.9, +498.2 and +498.6.

With electrons, BoltzTraP2's sums give the following, with S in μV/K:

| T (K) | Net doping per cm³ | Fermi level into the band (eV) | S xx | S yy | S zz | Mean S | Mean S in the second model | σ/τ (S/(m s)) |
| --- | --- | --- | --- | --- | --- | --- | --- | --- |
| 300 | 10¹⁷ | −0.159 | −748 | −746 | −738 | −742 | −696 | 2.17×10¹⁵ |
| 300 | 3×10¹⁷ | −0.131 | −654 | −651 | −644 | −647 | −601 | 6.52×10¹⁵ |
| 300 | 10¹⁸ | −0.099 | −550 | −548 | −540 | −544 | −498 | 2.17×10¹⁶ |
| 300 | 3×10¹⁸ | −0.071 | −456 | −453 | −446 | −449 | −404 | 6.52×10¹⁶ |
| 300 | 10¹⁹ | −0.038 | −353 | −350 | −343 | −347 | −302 | 2.17×10¹⁷ |
| 300 | 3×10¹⁹ | −0.006 | −261 | −259 | −251 | −255 | −213 | 6.51×10¹⁷ |
| 300 | 10²⁰ | +0.039 | −166 | −164 | −158 | −161 | −125 | 2.16×10¹⁸ |
| 300 | 3×10²⁰ | +0.103 | −93 | −92 | −89 | −90 | −62 | 6.37×10¹⁸ |
| 300 | 10²¹ | +0.233 | −25 | −29 | −35 | −30 | +5 | 1.80×10¹⁹ |
| 600 | 10¹⁷ | −0.372 | −825 | −825 | −822 | −822 | −778 | 2.05×10¹⁵ |
| 600 | 3×10¹⁷ | −0.315 | −731 | −730 | −727 | −728 | −683 | 6.16×10¹⁵ |
| 600 | 10¹⁸ | −0.253 | −627 | −626 | −623 | −624 | −579 | 2.05×10¹⁶ |
| 600 | 3×10¹⁸ | −0.196 | −532 | −532 | −529 | −529 | −485 | 6.16×10¹⁶ |
| 600 | 10¹⁹ | −0.133 | −429 | −428 | −425 | −426 | −381 | 2.05×10¹⁷ |
| 600 | 3×10¹⁹ | −0.073 | −335 | −334 | −332 | −332 | −288 | 6.13×10¹⁷ |
| 600 | 10²⁰ | −0.001 | −233 | −233 | −231 | −231 | −189 | 2.02×10¹⁸ |
| 600 | 3×10²⁰ | +0.081 | −142 | −144 | −145 | −143 | −103 | 5.80×10¹⁸ |
| 600 | 10²¹ | +0.214 | −43 | −48 | −57 | −51 | −8 | 1.51×10¹⁹ |
| 900 | 10¹⁷ | −0.605 | −844 | −845 | −850 | −847 | −812 | 1.86×10¹⁵ |
| 900 | 3×10¹⁷ | −0.524 | −762 | −764 | −766 | −763 | −722 | 5.31×10¹⁵ |
| 900 | 10¹⁸ | −0.431 | −660 | −662 | −663 | −661 | −619 | 1.76×10¹⁶ |
| 900 | 3×10¹⁸ | −0.345 | −565 | −567 | −569 | −567 | −524 | 5.27×10¹⁶ |
| 900 | 10¹⁹ | −0.251 | −462 | −463 | −465 | −463 | −421 | 1.75×10¹⁷ |
| 900 | 3×10¹⁹ | −0.164 | −367 | −369 | −371 | −369 | −326 | 5.23×10¹⁷ |
| 900 | 10²⁰ | −0.064 | −264 | −266 | −268 | −266 | −224 | 1.71×10¹⁸ |
| 900 | 3×10²⁰ | +0.040 | −169 | −172 | −176 | −173 | −131 | 4.80×10¹⁸ |
| 900 | 10²¹ | +0.187 | −64 | −68 | −77 | −72 | −29 | 1.22×10¹⁹ |

With four different tenths of the k-points left out of the fit, the mean S at 300 K and 10¹⁹ electrons per cm³ is −347.1, −346.9, −347.0 and −346.7.

### With calculated scattering

The power factor S²σ needs the time between collisions, which the calculation of the mobility gave state by state. The figure of merit is zT = S²σT/(κₑ + κₗ), where κₑ is the heat that the carriers conduct and κₗ the lattice's. The means are for grains side by side, which is the most that a polycrystal can conduct. In their Seebeck coefficient each direction counts by its conductivity, whereas AMSET's printout, shown with the mobility, has the plain mean. By convention here, the highest power factor is sought only where the Seebeck coefficient is at least 100 μV/K in size, and the highest zT at any doping. L = κₑ/σT is the Lorenz number, which tends to π²k²/3e² in a metal. The lattice's conductivity is the polymorph's mean from its phonons in the learned potential, with that calculation's limits, which grow when it is hot: 1.3 W/(m K) at 300 K, 1.0 W/(m K) at 600 K and 0.94 W/(m K) at 900 K.

With electrons at 300 K, the tensors that AMSET returned give:

| Electrons per cm³ | σ (S/cm) | S (μV/K) | S²σ (μW/(cm K²)) | κₑ (W/(m K)) | L (10⁻⁸ V²/K²) | zT |
| --- | --- | --- | --- | --- | --- | --- |
| 3×10¹⁷ | 0.551 | −613 | 0.207 | 2.87×10⁻⁴ | 1.73 | 0.0049 |
| 10¹⁸ | 1.75 | −514 | 0.462 | 9.19×10⁻⁴ | 1.76 | 0.011 |
| 3×10¹⁸ | 4.91 | −426 | 0.889 | 0.00263 | 1.79 | 0.021 |
| 10¹⁹ | 15.1 | −329 | 1.64 | 0.00832 | 1.84 | 0.039 |
| 3×10¹⁹ | 42.0 | −243 | 2.48 | 0.0239 | 1.90 | 0.058 |
| 10²⁰ | 128 | −158 | 3.20 | 0.0749 | 1.95 | 0.072 |
| 3×10²⁰ | 356 | −92 | 3.00 | 0.204 | 1.91 | 0.061 |
| 10²¹ | 811 | −14 | 0.153 | 0.424 | 1.74 | 0.0027 |

The power factor peaks, between those rows, at 3.38 μW/(cm K²), with 1.8×10²⁰ electrons per cm³ and S = −121 μV/K. The coarser mesh gives 3.41. The figure of merit peaks, between those rows, at 0.0732, with 1.5×10²⁰ electrons per cm³ and S = −133 μV/K. The coarser mesh gives 0.0740. The best row has zT = 3.20×10⁻⁴ W/(m K²) × 300 K / (0.0749 + 1.26) W/(m K) = 0.072.

With electrons at 600 K, the tensors that AMSET returned give:

| Electrons per cm³ | σ (S/cm) | S (μV/K) | S²σ (μW/(cm K²)) | κₑ (W/(m K)) | L (10⁻⁸ V²/K²) | zT |
| --- | --- | --- | --- | --- | --- | --- |
| 3×10¹⁷ | 0.229 | −712 | 0.116 | 1.91×10⁻⁴ | 1.38 | 0.0069 |
| 10¹⁸ | 0.754 | −610 | 0.280 | 6.23×10⁻⁴ | 1.38 | 0.017 |
| 3×10¹⁸ | 2.21 | −517 | 0.593 | 0.00182 | 1.37 | 0.035 |
| 10¹⁹ | 7.14 | −416 | 1.24 | 0.00583 | 1.36 | 0.073 |
| 3×10¹⁹ | 20.5 | −325 | 2.16 | 0.0167 | 1.35 | 0.13 |
| 10²⁰ | 64.4 | −225 | 3.25 | 0.0514 | 1.33 | 0.18 |
| 3×10²⁰ | 174 | −135 | 3.19 | 0.133 | 1.27 | 0.17 |
| 10²¹ | 378 | −33 | 0.423 | 0.273 | 1.20 | 0.020 |

The power factor peaks, between those rows, at 3.53 μW/(cm K²), with 1.8×10²⁰ electrons per cm³ and S = −175 μV/K. The coarser mesh gives 3.50. The figure of merit peaks, between those rows, at 0.192, with 1.6×10²⁰ electrons per cm³ and S = −186 μV/K. The coarser mesh gives 0.191. The best row has zT = 3.25×10⁻⁴ W/(m K²) × 600 K / (0.0514 + 1.01) W/(m K) = 0.18.

With electrons at 900 K, the tensors that AMSET returned give:

| Electrons per cm³ | σ (S/cm) | S (μV/K) | S²σ (μW/(cm K²)) | κₑ (W/(m K)) | L (10⁻⁸ V²/K²) | zT |
| --- | --- | --- | --- | --- | --- | --- |
| 3×10¹⁷ | 0.121 | −752 | 0.0686 | 1.06×10⁻⁴ | 0.98 | 0.0066 |
| 10¹⁸ | 0.399 | −650 | 0.169 | 3.29×10⁻⁴ | 0.92 | 0.016 |
| 3×10¹⁸ | 1.18 | −556 | 0.366 | 9.64×10⁻⁴ | 0.90 | 0.035 |
| 10¹⁹ | 3.86 | −453 | 0.792 | 0.00311 | 0.89 | 0.076 |
| 3×10¹⁹ | 11.2 | −359 | 1.45 | 0.00891 | 0.88 | 0.14 |
| 10²⁰ | 35.1 | −256 | 2.31 | 0.0275 | 0.87 | 0.22 |
| 3×10²⁰ | 93.7 | −162 | 2.45 | 0.0721 | 0.86 | 0.22 |
| 10²¹ | 208 | −55 | 0.629 | 0.165 | 0.88 | 0.051 |

The power factor peaks, between those rows, at 2.59 μW/(cm K²), with 2.1×10²⁰ electrons per cm³ and S = −192 μV/K. The coarser mesh gives 2.58. The figure of merit peaks, between those rows, at 0.236, with 2.0×10²⁰ electrons per cm³ and S = −198 μV/K. The coarser mesh gives 0.235. The best row has zT = 2.45×10⁻⁴ W/(m K²) × 900 K / (0.0721 + 0.937) W/(m K) = 0.22.

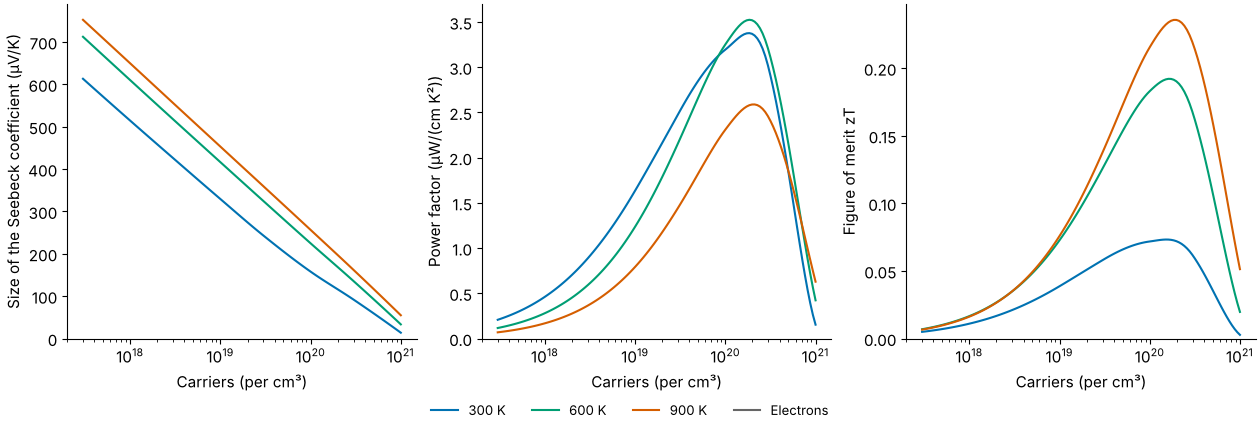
The Seebeck coefficient, power factor and figure of merit of TaVCu18As3PO24 (S51) against doping, for grains side by side, with calculated scattering rates. Each curve ends at 10²¹ per cm³, or sooner where the Fermi level lies too deep in the band for these sums.

### Limits

The error bar on a Seebeck coefficient from the bands alone is its largest change when a tenth of the k-points is left out of the fit. An error bar on a value with calculated scattering is its change on a coarser mesh. That covers the sampling alone, and not the functional or the model. No power factor is given for holes. The holes' conductivity mass is over 3 electron masses, so they would go only about an atomic spacing between collisions, and band transport doesn't describe them. The holes are so heavy that they may hop, and the Seebeck coefficient of a band then doesn't apply. The error bar on zT also has that of the lattice's conductivity, 31% at 300 K and taken as the same share when hot, added in quadrature. A power factor is only as good as the mobility, whose limits it shares, and so is zT. The bands are taken as rigid, and as they are at 0 K. Whether the crystal can be doped so far, or survives these temperatures, isn't decided here.
